# Raman spectra of a single crystal: V2CrGeF20, polymorph S492

The nominal charges in V2CrGeF20 are V +5, Cr +6, Ge +4 and F -1.

The modes are from r²SCAN+rVV10, and the response to a field from r²SCAN, in our DFT code.

A single crystal shows a mode's Raman tensor entry by entry. With the laser polarised along i and the analyser along j, a line's area goes as the square of the entry ij, summed over a degenerate mode's partners, times (ν₀ − ν)⁴ (n + 1)/ν, as in a powder. The tensors are those calculated for the Raman spectrum, in the Cartesian axes of the relaxed cell, and are printed in its log.

The largest area is that of the mode at 705 cm⁻¹ (Ag) in the geometry zz, where the squared entry is 13.2786 Å⁴/amu. With that as 100, at 532 nm and 300 K, the areas are:

| cm⁻¹ | Symmetry | xx | yy | zz | yz | xz | xy |
| --- | --- | --- | --- | --- | --- | --- | --- |
| 60.8 | Ag | 2.2 | 10.9 | 0.3 | 4.5 | 0.1 | 0.4 |
| 76.5 | Ag | 11.6 | 4.2 | 0.3 | 0.7 | 0.1 | 0.1 |
| 80.1 | Ag | 8.9 | 0.5 | 7.0 | 2.9 | 2.2 | 0.9 |
| 90.6 | Ag | 4.8 | 15.0 | 0.0 | 0.5 | 0.4 | 0.6 |
| 99.5 | Ag | 14.8 | 8.8 | 3.3 | 0.2 | 0.8 | 1.2 |
| 103.7 | Ag | 3.3 | 0.4 | 0.5 | 0.8 | 0.5 | 1.2 |
| 114.3 | Ag | 0.1 | 6.7 | 17.7 | 0.6 | 3.7 | 0.4 |
| 134.8 | Ag | 0.4 | 0.1 | 3.5 | 5.3 | 0.9 | 1.3 |
| 143.9 | Ag | 0.7 | 1.5 | 4.1 | 3.9 | 19.1 | 0.0 |
| 155.5 | Ag | 0.6 | 12.5 | 1.2 | 0.4 | 0.6 | 0.1 |
| 193.7 | Ag | 0.1 | 0.2 | 5.8 | 3.9 | 0.7 | 0.0 |
| 214.7 | Ag | 4.2 | 0.1 | 15.2 | 7.1 | 8.0 | 3.5 |
| 221.3 | Ag | 6.9 | 1.3 | 0.9 | 2.3 | 9.2 | 0.1 |
| 253.3 | Ag | 0.1 | 1.9 | 0.2 | 4.8 | 4.0 | 0.9 |
| 276.0 | Ag | 8.6 | 8.5 | 0.6 | 5.5 | 2.6 | 16.4 |
| 311.9 | Ag | 2.5 | 13.9 | 8.4 | 8.4 | 1.8 | 0.1 |
| 316.4 | Ag | 39.3 | 0.6 | 2.1 | 0.0 | 6.1 | 0.0 |
| 338.4 | Ag | 0.4 | 2.5 | 11.4 | 3.9 | 0.0 | 0.9 |
| 367.6 | Ag | 0.2 | 0.1 | 4.9 | 0.4 | 1.7 | 0.4 |
| 368.4 | Ag | 3.0 | 19.3 | 3.5 | 0.7 | 23.8 | 7.0 |
| 370.2 | Ag | 16.4 | 0.4 | 15.3 | 18.8 | 6.4 | 4.2 |
| 375.5 | Ag | 36.4 | 24.0 | 0.5 | 23.8 | 1.5 | 0.1 |
| 379.7 | Ag | 1.6 | 1.0 | 10.4 | 1.3 | 3.7 | 1.4 |
| 434.0 | Ag | 2.2 | 0.6 | 5.8 | 0.0 | 8.7 | 3.1 |
| 524.5 | Ag | 5.1 | 1.4 | 18.3 | 0.1 | 2.5 | 0.0 |
| 589.9 | Ag | 33.6 | 24.7 | 1.3 | 4.8 | 1.6 | 17.2 |
| 600.1 | Ag | 4.3 | 30.7 | 34.5 | 1.2 | 12.2 | 0.4 |
| 675.8 | Ag | 23.2 | 49.4 | 44.0 | 6.5 | 1.2 | 1.4 |
| 702.2 | Ag | 33.1 | 40.0 | 66.4 | 4.5 | 3.2 | 5.5 |
| 704.6 | Ag | 92.4 | 85.2 | 100.0 | 0.1 | 0.0 | 0.0 |
| 766.3 | Ag | 1.8 | 0.1 | 0.0 | 0.4 | 37.3 | 7.0 |
| 780.8 | Ag | 36.5 | 25.4 | 11.8 | 9.9 | 0.3 | 4.5 |
| 821.7 | Ag | 2.1 | 0.0 | 1.0 | 4.6 | 2.1 | 1.3 |

The Raman tensors are static ones, which hold for a laser well below the crystal's electronic transitions. On its k-mesh, r²SCAN+rVV10 gives a gap of 1.23 eV and a smallest direct gap of 1.29 eV. The r²SCAN run for the field gives a gap of 1.22 eV on its own mesh. HSE06 gives 2.53 eV, on the mesh of its run in a field. The laser's 2.33 eV lies within the range of these gaps, so the light may be absorbed, and the scattering may be resonant or nearly so.

These gaps are only a guide to where absorption starts, since semilocal functionals tend to make gaps too small, a k-mesh can miss the band edges, and excitons are left out. The modes' frequencies and symmetries don't depend on the laser, but the strengths are those of scattering far from resonance, and a spectrum measured with this laser may have different ones.

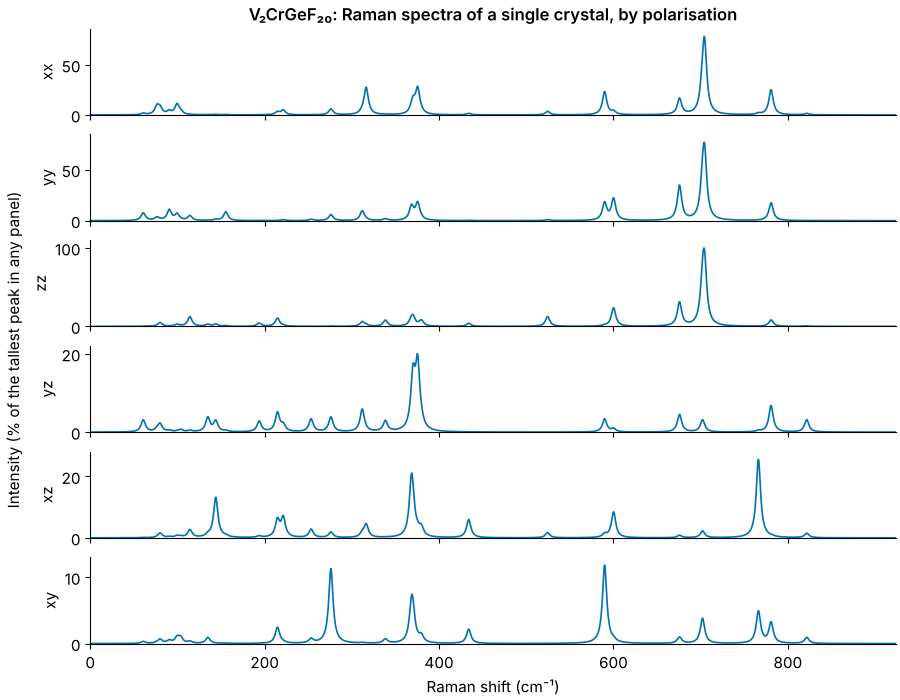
The Raman spectra of a single crystal of polymorph S492 of V2CrGeF20 at 532 nm and 300 K, with resonance left out. Each panel's two letters are the Cartesian axes along which the incoming and the scattered light are polarised, and each has its own scale. Lines are drawn 6 cm⁻¹ wide.
